# Inelastic neutron scattering: Ta3Al5Te12N2, polymorph S16

The nominal charges in Ta3Al5Te12N2 are Ta +5, Al +3, Te -2 and N -3.

The phonons here are calculated in the learned interatomic potential that was used for the structure search.

A neutron that creates a phonon loses that phonon's energy, so the scattering at each momentum transfer Q maps the spectrum. For one mode of angular frequency ω and eigenvector e, the strength is |Σ b·exp(−Q·U·Q/2)·(Q·e)/√m|²·(n + 1)·ħ/(2ω). Σ runs over the primitive cell's N atoms, b is the natural element's coherent scattering length in pymatgen's table, U the atom's mean square displacement, m its mass and n the mode's occupation. The dynamical matrix is taken at Q with the atoms' positions in its phases, so e already holds the phase factor through which the atoms interfere. S(Q, E) is the sum of the strengths in an energy bin, averaged over the directions of Q, and divided by N and by the bin's width. Modes under 0.1 THz are left out.

## Polymorph S16

The phonons are the learned potential's, from a supercell of 1452 atoms. In each of 40 shells of Q, 0.25 1/Å thick, 100 vectors were drawn at random. The table gives S(Q, E) in thousandths of fm² per meV and atom, averaged over ranges of Q in 1/Å. Empty rows are skipped. Below the optical modes the scattering comes from few of the vectors, and is the least sure. Warming fills the low modes, but its thermal factor also weakens every one-phonon line, so the warm spectrum can lie under the cold one at high energies.

| Energy (meV) | 20 K, Q 0 to 2 | 20 K, Q 2 to 4 | 20 K, Q 4 to 6 | 20 K, Q 6 to 8 | 20 K, Q 8 to 10 | 300 K, Q 2 to 10 |
| --- | --- | --- | --- | --- | --- | --- |
| 0.0 to 2.6 | 3.6 | 22.2 | 58.8 | 103.2 | 153.2 | 446.8 |
| 2.6 to 5.2 | 4.9 | 41.6 | 109.7 | 193.1 | 297.2 | 471.3 |
| 5.2 to 7.8 | 3.6 | 34.5 | 90.7 | 166.2 | 251.2 | 288.9 |
| 7.8 to 10.3 | 3.0 | 32.3 | 83.8 | 150.7 | 221.5 | 217.0 |
| 10.3 to 12.9 | 1.9 | 22.1 | 56.0 | 102.4 | 153.9 | 128.8 |
| 12.9 to 15.5 | 1.2 | 11.8 | 30.6 | 56.8 | 85.1 | 61.3 |
| 15.5 to 18.1 | 1.3 | 10.2 | 25.5 | 49.7 | 75.2 | 47.7 |
| 18.1 to 20.7 | 0.7 | 4.8 | 12.9 | 23.0 | 36.1 | 22.0 |
| 20.7 to 23.3 | 1.2 | 5.6 | 14.7 | 27.2 | 43.8 | 22.3 |
| 23.3 to 25.9 | 0.7 | 4.1 | 10.0 | 19.4 | 29.5 | 15.1 |
| 25.9 to 28.4 | 2.5 | 13.6 | 33.8 | 59.3 | 85.5 | 42.1 |
| 28.4 to 31.0 | 0.8 | 4.7 | 13.9 | 25.0 | 34.5 | 15.8 |
| 31.0 to 33.6 | 1.2 | 7.1 | 20.1 | 36.8 | 51.5 | 23.0 |
| 33.6 to 36.2 | 0.7 | 4.3 | 10.8 | 19.5 | 26.9 | 11.9 |
| 36.2 to 38.8 | 1.7 | 11.0 | 27.3 | 49.2 | 75.4 | 31.6 |
| 38.8 to 41.4 | 1.6 | 10.8 | 29.0 | 49.8 | 74.0 | 31.1 |
| 41.4 to 44.0 | 0.7 | 4.6 | 11.4 | 20.6 | 30.6 | 12.0 |
| 44.0 to 46.6 | 0.5 | 3.9 | 10.7 | 18.8 | 27.8 | 10.4 |
| 46.6 to 49.1 | 0.0 | 0.1 | 0.3 | 0.6 | 0.9 | 0.3 |
| 62.1 to 64.7 | 0.1 | 0.3 | 0.8 | 1.4 | 2.1 | 0.7 |
| 64.7 to 67.2 | 0.1 | 0.5 | 1.3 | 2.4 | 3.7 | 1.2 |
| 75.0 to 77.6 | 0.7 | 4.4 | 12.2 | 20.1 | 30.7 | 12.7 |
| 77.6 to 80.2 | 0.4 | 3.3 | 8.9 | 16.3 | 23.2 | 9.6 |
| 80.2 to 82.8 | 0.1 | 0.8 | 1.9 | 3.2 | 5.5 | 2.2 |
| 85.3 to 87.9 | 0.5 | 3.9 | 10.2 | 19.8 | 28.3 | 11.3 |
| 87.9 to 90.5 | 0.6 | 3.9 | 9.7 | 18.2 | 27.3 | 10.7 |
| 98.3 to 100.9 | 0.6 | 3.5 | 9.2 | 17.4 | 25.1 | 8.3 |
| 100.9 to 103.4 | 0.3 | 1.9 | 4.0 | 7.2 | 10.8 | 3.7 |
| 106.0 to 108.6 | 0.1 | 0.3 | 1.0 | 1.4 | 2.9 | 0.8 |
| 108.6 to 111.2 | 0.3 | 2.2 | 5.4 | 9.6 | 14.9 | 4.5 |
| 111.2 to 113.8 | 0.1 | 0.7 | 2.1 | 3.9 | 6.4 | 1.8 |
| 113.8 to 116.4 | 0.2 | 1.7 | 4.1 | 7.4 | 11.1 | 3.4 |

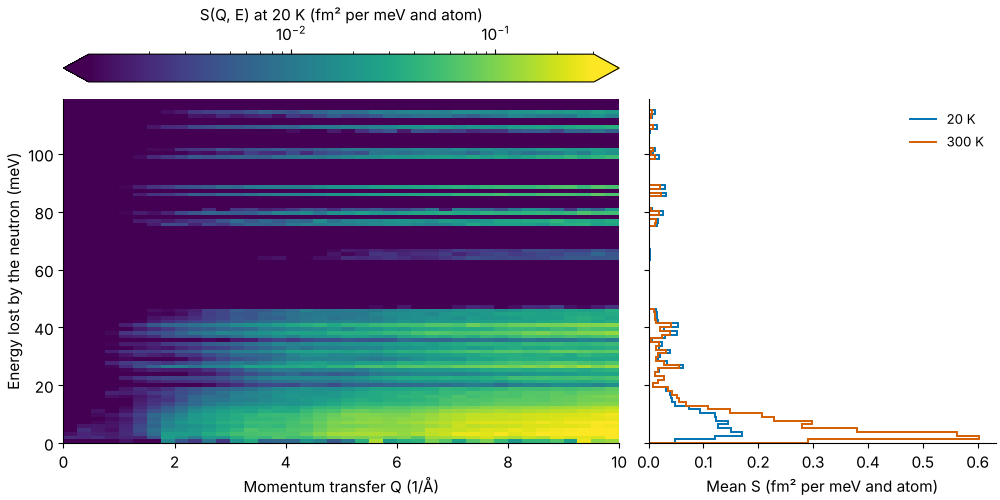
The coherent one-phonon scattering by a powder of S16 at 20 K (left, on a logarithmic scale), and its mean over Q from 2 to 10 1/Å at two temperatures (right). The speckle comes from sampling 100 vectors in each shell of Q.

These are the peaks of the mean spectrum at 20 K. A peak is a bin, 1.29 meV wide, that stands over three combined standard errors above the dip between it and any higher one. The search starts after the first bin that lies wholly above 0.1 THz, and at most the ten highest are listed.

| Energy (meV) | THz | S (fm² per meV and atom) | Standard error of S over ten batches of directions |
| --- | --- | --- | --- |
| 3.2 | 0.78 | 0.1712 | ±0.0033 |
| 7.1 | 1.72 | 0.1446 | ±0.0015 |
| 22.6 | 5.47 | 0.0279 | ±0.0002 |
| 26.5 | 6.41 | 0.0624 | ±0.0019 |
| 31.7 | 7.66 | 0.0393 | ±0.0005 |
| 38.1 | 9.22 | 0.0511 | ±0.0008 |
| 40.7 | 9.85 | 0.0537 | ±0.0009 |
| 79.5 | 19.23 | 0.0258 | ±0.0005 |
| 86.0 | 20.79 | 0.0310 | ±0.0005 |
| 88.6 | 21.42 | 0.0296 | ±0.0006 |

## Limits

The bars cover the sampling alone. Incoherent scattering, absorption, scattering by several phonons and the modes' widths are left out, as is which Q and E an instrument can reach. No separate long-range electric term is added to the phonons, so the splitting of longitudinal from transverse optical modes is missing at Γ and rough near it.
